# Thermal expansion and heat capacity: Lu2Cr3I12F3, polymorph S1

The nominal charges in Lu2Cr3I12F3 are Lu +3, Cr +3, I -1 and F -1.

The phonons here are calculated in the learned interatomic potential that was used for the structure search.

A harmonic crystal doesn't expand. A real one does because its frequencies change with strain, so that straining it can lower the phonons' free energy at the cost of some elastic energy. Two routes are taken. The first expands to first order about the static structure, which gives every direction. The second finds the least of the free energy over several volumes, which also gives the bulk modulus against temperature, but it keeps the static shape of the cell at each volume. Neither includes the change of frequency that the phonons' own amplitudes bring.

## Polymorph S1

The structure (C2/m, 40 atoms) was taken from DFT and relaxed again in the learned potential, since phonons need a structure at rest in the forces that are used. Its volume went from 34.443 to 33.558 Å³ per atom, a change of −2.6%, and the furthest that an atom moved within the cell was 0.042 Å. The conventional cell is then a = 29.003, b = 11.663 and c = 7.968 Å, with α = 90.0°, β = 95.0° and γ = 90.0°.

The force constants come from moving each of the 40 atoms of the primitive cell by ±0.02 Å along three axes, in a supercell of 1200 atoms whose shortest repeat is 36.2 Å. On a mesh of 10×8×6 wave vectors, which avoids Γ, the frequencies reach 13.78 THz and average 4.18 THz. The lowest is 0.09 THz, so none is imaginary.

The mesh's modes are spread as follows, per atom of the crystal. Each mode is divided among the elements by their shares of its kinetic energy.

| Frequency (THz) | All | F | Cr | I | Lu |
| --- | --- | --- | --- | --- | --- |
| 0.00 to 0.46 | 0.0266 | 0.0009 | 0.0016 | 0.0186 | 0.0055 |
| 0.46 to 0.92 | 0.1741 | 0.0054 | 0.0079 | 0.1237 | 0.0370 |
| 0.92 to 1.38 | 0.2208 | 0.0052 | 0.0073 | 0.1652 | 0.0431 |
| 1.38 to 1.84 | 0.2960 | 0.0033 | 0.0073 | 0.2620 | 0.0234 |
| 1.84 to 2.30 | 0.2445 | 0.0020 | 0.0120 | 0.2187 | 0.0118 |
| 2.30 to 2.76 | 0.2105 | 0.0045 | 0.0119 | 0.1751 | 0.0190 |
| 2.76 to 3.22 | 0.2442 | 0.0095 | 0.0116 | 0.2085 | 0.0145 |
| 3.22 to 3.68 | 0.3636 | 0.0394 | 0.0012 | 0.3093 | 0.0138 |
| 3.68 to 4.14 | 0.2697 | 0.0117 | 0.0005 | 0.2253 | 0.0322 |
| 4.14 to 4.59 | 0.1000 | 0.0431 | 0.0002 | 0.0257 | 0.0309 |
| 4.59 to 5.05 | 0.0313 | 0.0037 | 0.0002 | 0.0033 | 0.0240 |
| 5.05 to 5.51 | 0.0456 | 0.0255 | 0.0008 | 0.0024 | 0.0170 |
| 5.51 to 5.97 | 0.0231 | 0.0158 | 0.0013 | 0.0009 | 0.0051 |
| 6.43 to 6.89 | 0.1618 | 0.0011 | 0.1367 | 0.0230 | 0.0010 |
| 6.89 to 7.35 | 0.1552 | 0.0005 | 0.1336 | 0.0206 | 0.0005 |
| 7.35 to 7.81 | 0.1080 | 0.0001 | 0.0939 | 0.0139 | 0.0001 |
| 7.81 to 8.27 | 0.0250 | 0.0000 | 0.0217 | 0.0032 | 0.0000 |
| 9.19 to 9.65 | 0.0337 | 0.0316 | 0.0000 | 0.0002 | 0.0019 |
| 9.65 to 10.11 | 0.0162 | 0.0142 | 0.0000 | 0.0001 | 0.0020 |
| 10.11 to 10.57 | 0.0500 | 0.0445 | 0.0000 | 0.0000 | 0.0055 |
| 10.57 to 11.03 | 0.0562 | 0.0519 | 0.0000 | 0.0000 | 0.0042 |
| 11.03 to 11.49 | 0.0125 | 0.0114 | 0.0000 | 0.0000 | 0.0010 |
| 11.49 to 11.95 | 0.0125 | 0.0114 | 0.0000 | 0.0000 | 0.0011 |
| 11.95 to 12.41 | 0.0102 | 0.0093 | 0.0000 | 0.0000 | 0.0008 |
| 12.41 to 12.86 | 0.0085 | 0.0078 | 0.0000 | 0.0000 | 0.0007 |
| 12.86 to 13.32 | 0.0500 | 0.0475 | 0.0000 | 0.0000 | 0.0025 |
| 13.32 to 13.78 | 0.0500 | 0.0487 | 0.0000 | 0.0001 | 0.0012 |

### Heat capacity and entropy

With x = hν/kT, a mode adds k·x²eˣ/(eˣ − 1)² to the heat capacity, k[x/(eˣ − 1) − ln(1 − e⁻ˣ)] to the entropy, and hν/2 + kT ln(1 − e⁻ˣ) to the free energy. These are averaged over the mesh, and given per atom. The mean square frequency is 27.34 THz², which corresponds to a Debye temperature of (h/k)·√(5⟨ν²⟩/3) = 324 K.

| T (K) | Free energy (meV) | Energy (meV) | Entropy (k) | Cv (k) | Cv (J/(g K)) |
| --- | --- | --- | --- | --- | --- |
| 0 | 25.91 | 25.91 | 0.0000 | 0.0000 | 0.0000 |
| 30 | 25.46 | 26.75 | 0.4968 | 0.8205 | 0.0654 |
| 40 | 24.91 | 27.59 | 0.7776 | 1.1382 | 0.0907 |
| 50 | 24.12 | 28.69 | 1.0608 | 1.4009 | 0.1117 |
| 75 | 21.11 | 32.25 | 1.7247 | 1.8676 | 0.1489 |
| 100 | 16.75 | 36.62 | 2.3057 | 2.1655 | 0.1726 |
| 125 | 11.23 | 41.51 | 2.8119 | 2.3667 | 0.1887 |
| 150 | 4.68 | 46.77 | 3.2566 | 2.5076 | 0.1999 |
| 200 | −11.02 | 58.00 | 4.0047 | 2.6835 | 0.2139 |
| 250 | −29.63 | 69.79 | 4.6151 | 2.7824 | 0.2218 |
| 300 | −50.65 | 81.92 | 5.1281 | 2.8424 | 0.2266 |
| 350 | −73.72 | 94.25 | 5.5694 | 2.8811 | 0.2297 |
| 400 | −98.57 | 106.73 | 5.9559 | 2.9073 | 0.2318 |
| 450 | −124.99 | 119.30 | 6.2995 | 2.9258 | 0.2333 |
| 500 | −152.80 | 131.93 | 6.6085 | 2.9394 | 0.2343 |
| 600 | −212.14 | 157.35 | 7.1461 | 2.9574 | 0.2358 |
| 700 | −275.73 | 182.88 | 7.6029 | 2.9684 | 0.2367 |
| 800 | −343.00 | 208.50 | 7.9998 | 2.9757 | 0.2372 |
| 900 | −413.48 | 234.16 | 8.3506 | 2.9807 | 0.2376 |
| 1000 | −486.81 | 259.86 | 8.6648 | 2.9843 | 0.2379 |

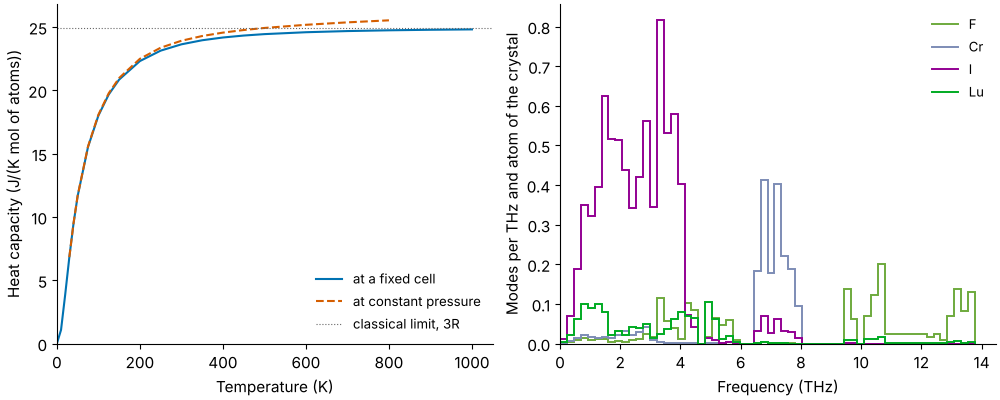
The lattice's heat capacity in S1 (left), and the density of the phonons from which it comes, divided among the elements by their shares of each mode's kinetic energy (right). The curve at constant pressure ends before the strain from warming passes 1.7% in the mean or 3% in one direction.

### Stiffness

The cell was strained by ±0.6% in each of the six Voigt directions, with shears as engineering strains, and its atoms were relaxed each time. x, y and z are the Cartesian axes in which the conventional cell's unit vectors are a = (1.000, 0.000, 0.001), b = (0.000, 1.000, 0.000), c = (−0.089, 0.000, 0.996). Stresses are in GPa, and positive in tension.

| Strain | xx | yy | zz | yz | xz | xy | Energy (meV/atom) | Largest shift (Å) |
| --- | --- | --- | --- | --- | --- | --- | --- | --- |
| +xx | 0.191 | 0.079 | 0.058 | 0.000 | −0.054 | 0.000 | 0.124 | 0.014 |
| −xx | −0.197 | −0.083 | −0.061 | 0.000 | 0.054 | 0.000 | 0.127 | 0.014 |
| +yy | 0.080 | 0.261 | 0.031 | 0.000 | −0.024 | 0.000 | 0.168 | 0.013 |
| −yy | −0.082 | −0.271 | −0.032 | 0.000 | 0.024 | 0.000 | 0.172 | 0.013 |
| +zz | 0.059 | 0.030 | 0.097 | 0.000 | −0.011 | 0.000 | 0.065 | 0.016 |
| −zz | −0.060 | −0.032 | −0.108 | 0.000 | 0.011 | 0.000 | 0.070 | 0.016 |
| +yz | −0.001 | 0.000 | 0.000 | 0.016 | 0.000 | −0.025 | 0.013 | 0.016 |
| −yz | −0.001 | 0.000 | 0.000 | −0.016 | 0.000 | 0.025 | 0.013 | 0.016 |
| +xz | −0.055 | −0.025 | −0.011 | 0.000 | 0.053 | 0.000 | 0.036 | 0.013 |
| −xz | 0.053 | 0.024 | 0.011 | 0.000 | −0.053 | 0.000 | 0.037 | 0.013 |
| +xy | −0.001 | 0.000 | 0.000 | −0.025 | 0.000 | 0.069 | 0.047 | 0.009 |
| −xy | −0.001 | 0.000 | 0.000 | 0.025 | 0.000 | −0.069 | 0.047 | 0.009 |

Each column of the stiffness is the difference between two such stresses over 0.012. So C₁₁ = (0.191 − (−0.197))/0.012 = 32.4 GPa. Making the matrix symmetric and giving it the relaxed structure's symmetry changes no entry by more than 0.1 GPa.

| C (GPa) | xx | yy | zz | yz | xz | xy |
| --- | --- | --- | --- | --- | --- | --- |
| xx | 32.4 | 13.5 | 9.9 | 0.0 | −9.0 | 0.0 |
| yy | 13.5 | 44.3 | 5.2 | 0.0 | −4.1 | 0.0 |
| zz | 9.9 | 5.2 | 17.0 | 0.0 | −1.9 | 0.0 |
| yz | 0.0 | 0.0 | 0.0 | 2.7 | 0.0 | −4.1 |
| xz | −9.0 | −4.1 | −1.9 | 0.0 | 8.8 | 0.0 |
| xy | 0.0 | 0.0 | 0.0 | −4.1 | 0.0 | 11.5 |

Its least eigenvalue is 1.1 GPa, so it resists every strain. Its inverse is the compliance S, and one over the sum of S's upper left nine entries is the static bulk modulus under even pressure, 12.2 GPa.

### Grüneisen parameters

The force constants were calculated again in each of the twelve strained cells. A mode with eigenvector e and angular frequency ω then has γᵢ = −⟨e|∂D/∂εᵢ|e⟩/(2ω²) = −∂ln ω/∂εᵢ, where D is the dynamical matrix, and its volume parameter is the mean of γ along x, y and z. The optical modes at Γ are these. Each tensor is given the relaxed structure's symmetry, since a supercell can have less. Modes within 0.005 THz share their mean. No separate long-range electric term is added to the phonons, so the splitting of longitudinal from transverse optical modes is missing at Γ and rough near it.

| Mode | THz | Mostly | γ xx | γ yy | γ zz | γ volume |
| --- | --- | --- | --- | --- | --- | --- |
| 4 | 0.66 | I 93% | 3.46 | −2.52 | −1.21 | −0.09 |
| 5 | 0.72 | I 72% | 3.12 | 0.94 | 0.73 | 1.60 |
| 6 | 0.72 | I 63% | 3.12 | 0.94 | 0.73 | 1.60 |
| 7 | 0.72 | I 72% | 2.44 | −1.98 | −1.06 | −0.20 |
| 8 | 0.86 | I 95% | 0.42 | 2.80 | 0.38 | 1.20 |
| 9 | 0.90 | I 81% | 2.18 | 0.31 | 0.36 | 0.95 |
| 10 | 0.92 | I 52% | 1.22 | 0.38 | 0.42 | 0.68 |
| 11 | 1.03 | I 79% | 1.21 | 1.43 | 1.05 | 1.23 |
| 12 | 1.07 | I 48% | 0.31 | −1.03 | −0.07 | −0.26 |
| 13 | 1.17 | I 86% | 0.67 | 0.04 | 0.08 | 0.26 |
| 14 | 1.23 | I 93% | 1.77 | 2.01 | 0.50 | 1.43 |
| 15 | 1.29 | I 66% | 0.95 | −0.45 | −0.03 | 0.16 |
| 16 | 1.29 | I 52% | 0.95 | −0.45 | −0.03 | 0.16 |
| 17 | 1.30 | I 58% | 0.21 | 0.80 | −0.09 | 0.31 |
| 18 | 1.42 | I 96% | 1.64 | 2.97 | 0.35 | 1.66 |
| 19 | 1.43 | I 85% | 0.80 | 0.44 | 0.47 | 0.57 |
| 20 | 1.44 | I 82% | 2.04 | 0.58 | 0.29 | 0.97 |
| 21 | 1.45 | I 89% | 0.72 | 1.18 | 0.62 | 0.84 |
| 22 | 1.50 | I 94% | 0.39 | 3.20 | 0.08 | 1.23 |
| 23 | 1.58 | I 71% | 0.58 | −0.70 | 0.42 | 0.10 |
| 24 | 1.59 | I 94% | 0.98 | 2.51 | 0.52 | 1.33 |
| 25 | 1.64 | I 93% | 2.05 | 1.93 | 1.25 | 1.74 |
| 26 | 1.64 | I 95% | 2.34 | 1.43 | 0.89 | 1.56 |
| 27 | 1.76 | I 99% | 0.45 | 1.84 | 1.37 | 1.22 |
| 28 | 1.84 | I 90% | 1.64 | 1.83 | 0.46 | 1.31 |
| 29 | 1.84 | I 90% | 1.17 | 0.49 | 0.68 | 0.78 |
| 30 | 1.89 | I 72% | 1.40 | 0.42 | 0.59 | 0.80 |
| 31 | 1.90 | I 91% | 2.08 | 1.26 | 0.73 | 1.36 |
| 32 | 1.91 | I 92% | 1.47 | 2.39 | 0.51 | 1.46 |
| 33 | 2.00 | I 92% | 0.71 | 1.32 | 0.23 | 0.75 |
| 34 | 2.01 | I 84% | 0.69 | 2.51 | 0.41 | 1.20 |
| 35 | 2.10 | I 88% | 0.84 | 0.81 | 0.79 | 0.81 |
| 36 | 2.10 | I 89% | 0.84 | 0.81 | 0.79 | 0.81 |
| 37 | 2.13 | I 97% | 1.01 | 1.65 | 0.82 | 1.16 |
| 38 | 2.22 | I 97% | 0.87 | 2.25 | 0.88 | 1.33 |
| 39 | 2.25 | I 80% | 0.25 | 0.07 | 0.63 | 0.32 |
| 40 | 2.46 | I 92% | 0.73 | 0.37 | 1.59 | 0.90 |
| 41 | 2.47 | I 66% | 0.45 | 1.06 | 0.33 | 0.61 |
| 42 | 2.48 | I 96% | 0.62 | 1.27 | 0.53 | 0.81 |
| 43 | 2.49 | I 86% | 0.69 | 1.35 | 0.00 | 0.68 |
| 44 | 2.62 | I 91% | 0.98 | 0.88 | 0.57 | 0.81 |
| 45 | 2.70 | I 71% | 0.21 | 0.53 | 0.54 | 0.43 |
| 46 | 2.71 | I 86% | 1.20 | 0.32 | 0.56 | 0.69 |
| 47 | 2.74 | I 92% | 0.51 | 0.13 | 1.47 | 0.71 |
| 48 | 2.76 | I 93% | 0.53 | 0.80 | 0.37 | 0.57 |
| 49 | 2.83 | I 74% | 1.27 | 0.44 | 0.43 | 0.71 |
| 50 | 2.89 | I 78% | 0.70 | 0.49 | 0.33 | 0.51 |
| 51 | 2.89 | I 86% | 0.70 | 0.49 | 0.33 | 0.51 |
| 52 | 2.90 | I 88% | −0.04 | 0.69 | 0.06 | 0.24 |
| 53 | 2.97 | I 71% | 0.19 | 0.32 | 0.50 | 0.34 |
| 54 | 2.97 | I 89% | 0.02 | 0.39 | 0.62 | 0.35 |
| 55 | 3.18 | I 89% | 0.91 | 0.57 | 0.50 | 0.66 |
| 56 | 3.19 | I 84% | 1.08 | 0.65 | 0.60 | 0.78 |
| 57 | 3.21 | I 98% | 1.20 | 0.45 | 0.32 | 0.66 |
| 58 | 3.23 | I 99% | 0.32 | 0.86 | 0.26 | 0.48 |
| 59 | 3.24 | I 84% | 1.10 | 0.52 | 0.33 | 0.65 |
| 60 | 3.25 | I 96% | 1.10 | 0.30 | 0.51 | 0.64 |
| 61 | 3.26 | I 99% | 0.36 | 0.98 | 0.20 | 0.51 |
| 62 | 3.33 | I 68% | 0.63 | 0.62 | 0.26 | 0.50 |
| 63 | 3.36 | I 76% | 1.33 | 0.29 | 0.35 | 0.66 |
| 64 | 3.36 | F 55% | 0.76 | 0.07 | 0.43 | 0.42 |
| 65 | 3.44 | I 94% | 0.57 | 1.07 | 0.30 | 0.65 |
| 66 | 3.46 | I 98% | 0.64 | 1.09 | 0.44 | 0.73 |
| 67 | 3.46 | I 98% | 0.64 | 1.09 | 0.44 | 0.73 |
| 68 | 3.47 | I 99% | 0.64 | 1.09 | 0.44 | 0.73 |
| 69 | 3.49 | I 59% | 0.95 | 0.38 | 0.36 | 0.57 |
| 70 | 3.53 | I 89% | 0.68 | 0.94 | 0.31 | 0.64 |
| 71 | 3.57 | I 89% | 0.80 | 0.75 | 0.52 | 0.69 |
| 72 | 3.67 | I 66% | 1.70 | 0.93 | 0.40 | 1.01 |
| 73 | 3.80 | I 92% | 0.48 | 0.65 | 0.63 | 0.59 |
| 74 | 3.85 | I 98% | 0.46 | 0.56 | 0.80 | 0.61 |
| 75 | 3.86 | I 99% | 0.27 | 0.79 | 0.56 | 0.54 |
| 76 | 3.86 | I 79% | 0.87 | 0.40 | 0.35 | 0.54 |
| 77 | 3.87 | I 72% | 0.87 | 0.40 | 0.35 | 0.54 |
| 78 | 3.91 | I 75% | 0.67 | 0.96 | 0.28 | 0.64 |
| 79 | 3.93 | I 92% | 0.82 | 0.55 | 0.53 | 0.63 |
| 80 | 3.94 | I 79% | 0.72 | 0.70 | 0.37 | 0.60 |
| 81 | 3.96 | I 92% | 0.68 | 0.90 | 0.38 | 0.65 |
| 82 | 4.00 | I 72% | 0.89 | 0.77 | 0.22 | 0.63 |
| 83 | 4.26 | I 44% | 0.83 | 0.56 | 0.19 | 0.53 |
| 84 | 4.35 | F 51% | 0.02 | 0.31 | 0.05 | 0.13 |
| 85 | 4.46 | Lu 62% | 0.13 | 0.12 | 0.00 | 0.08 |
| 86 | 4.47 | F 79% | 0.13 | 0.12 | 0.00 | 0.08 |
| 87 | 4.83 | Lu 82% | 0.29 | 0.39 | 0.05 | 0.24 |
| 88 | 5.15 | F 53% | −0.05 | −0.20 | −0.02 | −0.09 |
| 89 | 5.15 | F 56% | −0.05 | −0.20 | −0.02 | −0.09 |
| 90 | 5.63 | F 71% | −0.18 | −0.17 | −0.05 | −0.13 |
| 91 | 6.57 | Cr 84% | 0.71 | 0.51 | 0.27 | 0.50 |
| 92 | 6.58 | Cr 85% | 0.57 | 0.56 | 0.33 | 0.49 |
| 93 | 6.75 | Cr 82% | 0.99 | 0.19 | 0.24 | 0.47 |
| 94 | 6.78 | Cr 86% | 0.24 | 0.89 | 0.42 | 0.52 |
| 95 | 6.82 | Cr 86% | 0.26 | 0.83 | 0.39 | 0.49 |
| 96 | 6.85 | Cr 84% | 0.52 | 0.81 | 0.44 | 0.59 |
| 97 | 6.90 | Cr 86% | 0.88 | 0.26 | 0.28 | 0.48 |
| 98 | 7.05 | Cr 87% | 0.73 | 0.38 | 0.24 | 0.45 |
| 99 | 7.10 | Cr 85% | 0.31 | 0.81 | 0.39 | 0.50 |
| 100 | 7.23 | Cr 85% | 0.71 | 0.54 | 0.38 | 0.54 |
| 101 | 7.23 | Cr 87% | 0.51 | 0.42 | 0.37 | 0.43 |
| 102 | 7.33 | Cr 87% | 0.32 | 0.69 | 0.41 | 0.47 |
| 103 | 7.40 | Cr 87% | 0.25 | 0.80 | 0.41 | 0.49 |
| 104 | 7.44 | Cr 88% | 0.30 | 0.75 | 0.38 | 0.48 |
| 105 | 7.52 | Cr 87% | 0.26 | 0.85 | 0.21 | 0.44 |
| 106 | 7.64 | Cr 87% | 0.81 | 0.36 | 0.35 | 0.51 |
| 107 | 7.68 | Cr 87% | 0.19 | 0.90 | 0.36 | 0.48 |
| 108 | 7.90 | Cr 87% | 0.51 | 0.70 | 0.32 | 0.51 |
| 109 | 9.45 | F 96% | 0.46 | 0.75 | 0.08 | 0.43 |
| 110 | 9.72 | F 85% | 0.40 | 0.87 | 0.04 | 0.44 |
| 111 | 10.10 | F 87% | 0.30 | 0.80 | 0.02 | 0.37 |
| 112 | 10.54 | F 96% | 0.65 | 0.79 | 0.14 | 0.53 |
| 113 | 10.64 | F 82% | 0.32 | 0.69 | 0.00 | 0.34 |
| 114 | 10.66 | F 98% | 0.66 | 0.72 | 0.15 | 0.51 |
| 115 | 10.95 | F 92% | 0.68 | 0.53 | 0.20 | 0.47 |
| 116 | 12.64 | F 92% | 0.39 | 0.35 | 0.09 | 0.28 |
| 117 | 12.90 | F 93% | 0.13 | 0.59 | 0.00 | 0.24 |
| 118 | 13.18 | F 96% | −0.03 | −0.03 | −0.01 | −0.02 |
| 119 | 13.32 | F 98% | 0.09 | 0.49 | 0.00 | 0.19 |
| 120 | 13.76 | F 97% | 0.21 | 0.86 | −0.01 | 0.35 |

Over the whole mesh, with the branches numbered by frequency at each wave vector:

| Branch | Range (THz) | Mean γ | Its standard deviation | Heat capacity at 300 K (k) | Mostly |
| --- | --- | --- | --- | --- | --- |
| 1 | 0.09 to 0.65 | 1.22 | 0.60 | 0.995 | I 67% |
| 2 | 0.13 to 0.69 | 1.49 | 0.49 | 0.999 | I 66% |
| 3 | 0.17 to 0.72 | 1.62 | 0.63 | 0.999 | I 70% |
| 4 | 0.52 to 0.77 | 1.45 | 0.45 | 0.999 | I 74% |
| 5 | 0.59 to 0.84 | 1.28 | 0.50 | 0.999 | I 73% |
| 6 | 0.67 to 0.91 | 1.36 | 0.49 | 0.999 | I 71% |
| 7 | 0.74 to 0.95 | 1.30 | 0.52 | 0.998 | I 71% |
| 8 | 0.81 to 0.97 | 1.49 | 0.54 | 0.998 | I 75% |
| 9 | 0.86 to 1.02 | 1.41 | 0.51 | 0.998 | I 75% |
| 10 | 0.90 to 1.06 | 1.26 | 0.52 | 0.998 | I 75% |
| 11 | 0.95 to 1.13 | 0.92 | 0.35 | 0.998 | I 73% |
| 12 | 1.01 to 1.22 | 0.74 | 0.48 | 0.997 | I 71% |
| 13 | 1.09 to 1.28 | 0.80 | 0.40 | 0.997 | I 76% |
| 14 | 1.14 to 1.30 | 0.73 | 0.32 | 0.997 | I 76% |
| 15 | 1.20 to 1.34 | 0.83 | 0.35 | 0.997 | I 78% |
| 16 | 1.24 to 1.38 | 0.84 | 0.39 | 0.996 | I 77% |
| 17 | 1.28 to 1.41 | 0.68 | 0.34 | 0.996 | I 77% |
| 18 | 1.37 to 1.45 | 0.97 | 0.31 | 0.996 | I 85% |
| 19 | 1.41 to 1.49 | 0.82 | 0.32 | 0.996 | I 81% |
| 20 | 1.43 to 1.52 | 0.88 | 0.28 | 0.995 | I 83% |
| 21 | 1.46 to 1.56 | 0.91 | 0.25 | 0.995 | I 82% |
| 22 | 1.49 to 1.58 | 1.07 | 0.22 | 0.995 | I 90% |
| 23 | 1.54 to 1.61 | 0.95 | 0.34 | 0.995 | I 87% |
| 24 | 1.57 to 1.64 | 1.08 | 0.33 | 0.995 | I 90% |
| 25 | 1.61 to 1.68 | 1.46 | 0.16 | 0.994 | I 94% |
| 26 | 1.65 to 1.74 | 1.34 | 0.18 | 0.994 | I 93% |
| 27 | 1.67 to 1.78 | 1.30 | 0.16 | 0.994 | I 93% |
| 28 | 1.76 to 1.83 | 1.15 | 0.19 | 0.993 | I 92% |
| 29 | 1.80 to 1.86 | 1.08 | 0.16 | 0.993 | I 90% |
| 30 | 1.81 to 1.89 | 1.16 | 0.18 | 0.993 | I 90% |
| 31 | 1.85 to 1.91 | 1.11 | 0.18 | 0.992 | I 89% |
| 32 | 1.86 to 1.94 | 1.24 | 0.18 | 0.992 | I 91% |
| 33 | 1.92 to 2.03 | 1.02 | 0.13 | 0.992 | I 90% |
| 34 | 1.97 to 2.10 | 1.05 | 0.10 | 0.991 | I 89% |
| 35 | 2.05 to 2.13 | 0.99 | 0.10 | 0.991 | I 92% |
| 36 | 2.09 to 2.15 | 0.92 | 0.11 | 0.990 | I 89% |
| 37 | 2.11 to 2.17 | 0.95 | 0.15 | 0.990 | I 88% |
| 38 | 2.14 to 2.23 | 0.98 | 0.16 | 0.990 | I 90% |
| 39 | 2.21 to 2.37 | 0.58 | 0.19 | 0.989 | I 80% |
| 40 | 2.33 to 2.45 | 0.56 | 0.14 | 0.988 | I 74% |
| 41 | 2.37 to 2.49 | 0.73 | 0.12 | 0.987 | I 84% |
| 42 | 2.41 to 2.53 | 0.80 | 0.10 | 0.987 | I 90% |
| 43 | 2.47 to 2.58 | 0.68 | 0.15 | 0.986 | I 87% |
| 44 | 2.54 to 2.63 | 0.54 | 0.13 | 0.986 | I 82% |
| 45 | 2.59 to 2.70 | 0.52 | 0.18 | 0.985 | I 85% |
| 46 | 2.61 to 2.73 | 0.60 | 0.20 | 0.985 | I 84% |
| 47 | 2.69 to 2.79 | 0.46 | 0.16 | 0.984 | I 80% |
| 48 | 2.73 to 2.82 | 0.47 | 0.10 | 0.984 | I 86% |
| 49 | 2.79 to 2.86 | 0.55 | 0.13 | 0.983 | I 80% |
| 50 | 2.84 to 2.89 | 0.57 | 0.07 | 0.983 | I 83% |
| 51 | 2.86 to 2.91 | 0.54 | 0.12 | 0.982 | I 79% |
| 52 | 2.88 to 2.95 | 0.55 | 0.10 | 0.982 | I 84% |
| 53 | 2.93 to 3.02 | 0.40 | 0.07 | 0.981 | I 86% |
| 54 | 2.96 to 3.03 | 0.41 | 0.10 | 0.981 | I 84% |
| 55 | 3.14 to 3.19 | 0.62 | 0.03 | 0.979 | I 91% |
| 56 | 3.15 to 3.20 | 0.66 | 0.06 | 0.979 | I 90% |
| 57 | 3.19 to 3.25 | 0.65 | 0.05 | 0.978 | I 94% |
| 58 | 3.20 to 3.27 | 0.67 | 0.05 | 0.978 | I 95% |
| 59 | 3.23 to 3.28 | 0.62 | 0.06 | 0.978 | I 92% |
| 60 | 3.25 to 3.29 | 0.62 | 0.05 | 0.977 | I 92% |
| 61 | 3.27 to 3.34 | 0.61 | 0.05 | 0.977 | I 94% |
| 62 | 3.29 to 3.36 | 0.65 | 0.06 | 0.977 | I 86% |
| 63 | 3.33 to 3.39 | 0.52 | 0.06 | 0.976 | I 74% |
| 64 | 3.36 to 3.41 | 0.51 | 0.06 | 0.976 | I 60% |
| 65 | 3.38 to 3.45 | 0.59 | 0.05 | 0.975 | I 85% |
| 66 | 3.40 to 3.48 | 0.63 | 0.05 | 0.975 | I 90% |
| 67 | 3.43 to 3.51 | 0.66 | 0.04 | 0.975 | I 89% |
| 68 | 3.46 to 3.52 | 0.66 | 0.05 | 0.974 | I 85% |
| 69 | 3.48 to 3.53 | 0.68 | 0.05 | 0.974 | I 85% |
| 70 | 3.51 to 3.57 | 0.69 | 0.03 | 0.974 | I 87% |
| 71 | 3.56 to 3.66 | 0.78 | 0.05 | 0.973 | I 78% |
| 72 | 3.67 to 3.70 | 0.97 | 0.04 | 0.972 | I 67% |
| 73 | 3.74 to 3.81 | 0.51 | 0.04 | 0.970 | I 95% |
| 74 | 3.75 to 3.84 | 0.53 | 0.04 | 0.970 | I 96% |
| 75 | 3.80 to 3.86 | 0.53 | 0.03 | 0.969 | I 90% |
| 76 | 3.83 to 3.87 | 0.54 | 0.03 | 0.969 | I 78% |
| 77 | 3.85 to 3.88 | 0.53 | 0.03 | 0.969 | I 83% |
| 78 | 3.87 to 3.96 | 0.64 | 0.06 | 0.968 | I 90% |
| 79 | 3.89 to 3.97 | 0.63 | 0.04 | 0.968 | I 89% |
| 80 | 3.90 to 3.98 | 0.60 | 0.04 | 0.967 | I 76% |
| 81 | 3.94 to 4.01 | 0.63 | 0.04 | 0.967 | I 86% |
| 82 | 3.99 to 4.04 | 0.62 | 0.02 | 0.966 | I 65% |
| 83 | 4.26 to 4.31 | 0.42 | 0.07 | 0.962 | I 38% |
| 84 | 4.32 to 4.35 | 0.06 | 0.06 | 0.961 | F 56% |
| 85 | 4.35 to 4.46 | 0.17 | 0.13 | 0.960 | F 43% |
| 86 | 4.37 to 4.51 | 0.15 | 0.09 | 0.959 | F 45% |
| 87 | 4.83 to 4.98 | 0.18 | 0.04 | 0.950 | Lu 78% |
| 88 | 5.02 to 5.15 | 0.05 | 0.04 | 0.947 | Lu 67% |
| 89 | 5.17 to 5.48 | −0.17 | 0.02 | 0.942 | F 76% |
| 90 | 5.49 to 5.81 | −0.10 | 0.04 | 0.935 | F 69% |
| 91 | 6.54 to 6.60 | 0.49 | 0.01 | 0.913 | Cr 85% |
| 92 | 6.58 to 6.65 | 0.49 | 0.01 | 0.912 | Cr 84% |
| 93 | 6.73 to 6.80 | 0.48 | 0.01 | 0.908 | Cr 85% |
| 94 | 6.77 to 6.83 | 0.49 | 0.02 | 0.907 | Cr 85% |
| 95 | 6.79 to 6.86 | 0.52 | 0.04 | 0.906 | Cr 85% |
| 96 | 6.84 to 6.90 | 0.55 | 0.03 | 0.905 | Cr 85% |
| 97 | 6.85 to 6.93 | 0.49 | 0.02 | 0.905 | Cr 84% |
| 98 | 7.02 to 7.12 | 0.46 | 0.01 | 0.900 | Cr 87% |
| 99 | 7.08 to 7.25 | 0.50 | 0.01 | 0.898 | Cr 85% |
| 100 | 7.11 to 7.25 | 0.46 | 0.02 | 0.897 | Cr 86% |
| 101 | 7.20 to 7.31 | 0.50 | 0.02 | 0.895 | Cr 85% |
| 102 | 7.25 to 7.34 | 0.47 | 0.01 | 0.894 | Cr 87% |
| 103 | 7.29 to 7.41 | 0.48 | 0.01 | 0.892 | Cr 87% |
| 104 | 7.34 to 7.44 | 0.46 | 0.01 | 0.891 | Cr 88% |
| 105 | 7.45 to 7.55 | 0.44 | 0.01 | 0.888 | Cr 87% |
| 106 | 7.60 to 7.66 | 0.49 | 0.01 | 0.885 | Cr 87% |
| 107 | 7.64 to 7.71 | 0.49 | 0.02 | 0.883 | Cr 86% |
| 108 | 7.81 to 7.92 | 0.50 | 0.01 | 0.878 | Cr 87% |
| 109 | 9.45 to 9.58 | 0.43 | 0.00 | 0.828 | F 95% |
| 110 | 9.58 to 9.78 | 0.43 | 0.00 | 0.822 | F 88% |
| 111 | 10.11 to 10.39 | 0.35 | 0.01 | 0.803 | F 86% |
| 112 | 10.47 to 10.54 | 0.46 | 0.07 | 0.794 | F 92% |
| 113 | 10.58 to 10.66 | 0.44 | 0.06 | 0.791 | F 91% |
| 114 | 10.60 to 10.69 | 0.47 | 0.07 | 0.790 | F 94% |
| 115 | 10.96 to 11.63 | 0.45 | 0.02 | 0.769 | F 91% |
| 116 | 11.79 to 12.76 | 0.35 | 0.04 | 0.733 | F 92% |
| 117 | 12.89 to 13.14 | 0.10 | 0.08 | 0.704 | F 94% |
| 118 | 13.15 to 13.19 | −0.02 | 0.01 | 0.700 | F 96% |
| 119 | 13.33 to 13.59 | 0.28 | 0.06 | 0.690 | F 98% |
| 120 | 13.64 to 13.78 | 0.36 | 0.00 | 0.679 | F 97% |

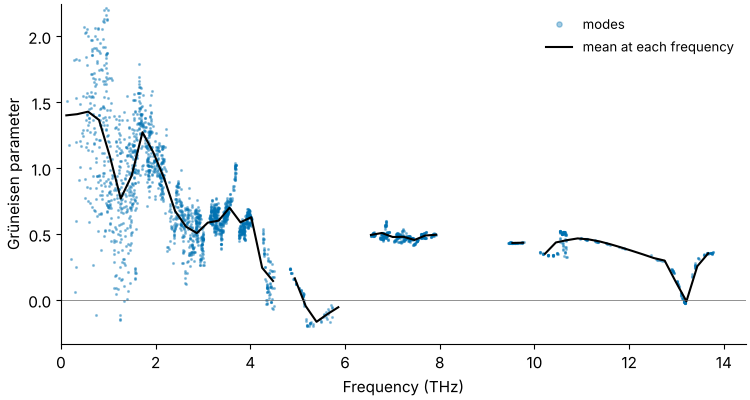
The volume Grüneisen parameters of 2,500 modes of S1 picked at random from the mesh, of which 10 lie outside the plot. A positive one softens as the crystal swells. Modes with a negative one hold 2.8% of the heat capacity at 300 K.

### Expansion to first order

Warming at a fixed cell builds up a thermal pressure, positive in compression, whose slope with temperature is Σ c·γᵢ/V over the modes, where c is a mode's heat capacity. Letting the cell yield turns that into α = S·Σ c·γ/V. At 300 K, Cv = 2.8424 k per atom and V = 33.558 Å³ per atom, so Cv/V = 1.1694 MPa/K.

| Direction | γ, weighted by heat capacity | Thermal pressure's slope (MPa/K) | α (10⁻⁶/K) |
| --- | --- | --- | --- |
| xx | 0.792 | 0.926 | 25.18 |
| yy | 0.773 | 0.904 | 13.02 |
| zz | 0.530 | 0.620 | 21.20 |
| yz | 0.000 | 0.000 | 0.00 |
| xz | −0.043 | −0.051 | 30.57 |
| xy | 0.000 | 0.000 | 0.00 |

The first three add up to a volume coefficient of 59.4×10⁻⁶/K, and the shears are engineering strains. The tensor's principal values are 7.8, 13.0, 38.6×10⁻⁶/K. Zero-point motion alone swells the static cell by 0.37% in volume. The heat capacity at constant pressure adds T·V·α·C·α, which is 0.0340 k per atom at 300 K.

| T (K) | γ = αBV/Cv | α along a (10⁻⁶/K) | along b | along c | α volume | Volume over the static one (%) | Cp (J/(K mol of atoms)) |
| --- | --- | --- | --- | --- | --- | --- | --- |
| 30 | 1.036 | 13.31 | 4.30 | 8.94 | 28.62 | 0.414 | 6.828 |
| 40 | 0.923 | 16.01 | 5.86 | 11.20 | 35.36 | 0.446 | 9.476 |
| 50 | 0.853 | 18.01 | 7.03 | 12.78 | 40.27 | 0.484 | 11.670 |
| 75 | 0.760 | 21.10 | 8.97 | 15.13 | 47.83 | 0.595 | 15.574 |
| 100 | 0.712 | 22.71 | 10.18 | 16.39 | 51.96 | 0.720 | 18.077 |
| 125 | 0.683 | 23.62 | 11.01 | 17.13 | 54.46 | 0.854 | 19.776 |
| 150 | 0.664 | 24.17 | 11.59 | 17.59 | 56.06 | 0.992 | 20.975 |
| 200 | 0.641 | 24.76 | 12.34 | 18.11 | 57.89 | 1.277 | 22.490 |
| 250 | 0.628 | 25.05 | 12.76 | 18.38 | 58.85 | 1.569 | 23.366 |
| 300 | 0.620 | 25.21 | 13.02 | 18.53 | 59.40 | 1.865 | 23.916 |
| 350 | 0.616 | 25.31 | 13.18 | 18.62 | 59.75 | 2.163 | 24.289 |
| 400 | 0.613 | 25.37 | 13.30 | 18.68 | 59.98 | 2.462 | 24.558 |
| 450 | 0.610 | 25.41 | 13.38 | 18.72 | 60.14 | 2.763 | 24.763 |
| 500 | 0.609 | 25.44 | 13.44 | 18.75 | 60.25 | 3.064 | 24.926 |
| 600 | 0.606 | 25.48 | 13.51 | 18.79 | 60.40 | 3.667 | 25.176 |
| 700 | 0.605 | 25.51 | 13.56 | 18.82 | 60.50 | 4.272 | 25.368 |
| 800 | 0.604 | 25.52 | 13.59 | 18.83 | 60.56 | 4.877 | 25.529 |

Under 30 K the mesh is too coarse for the few modes that count. By 900 K the strain from warming has passed 1.7% in the mean or 3% in one direction, and a theory of first order gives no value.

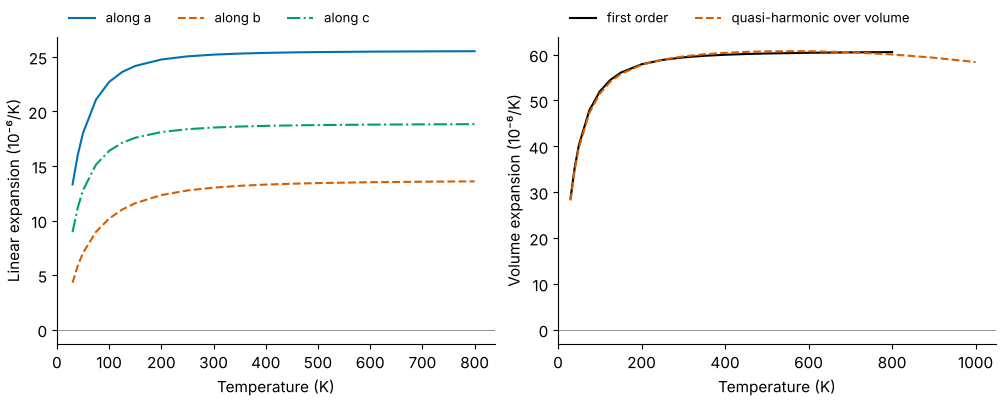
The coefficients of thermal expansion of S1, along the conventional cell's axes to first order (left) and of its volume (right). The first-order curves end before the strain from warming passes 1.7% in the mean or 3% in one direction. The quasi-harmonic curve ends where its least free energy leaves the volumes in the fit, or at 1,000 K.

### The quasi-harmonic approximation over volume

At each of these volumes the cell's shape and the atoms were relaxed in the static potential, and the phonons were calculated again. Energies are in meV per atom, the static one being measured from the static minimum.

| Change (%) | Volume (Å³/atom) | Static energy | Static pressure (GPa) | Lowest mode (THz) | Mean (THz) | Phonons' free energy at 0 K | 300 K | 600 K | 900 K | In the fit |
| --- | --- | --- | --- | --- | --- | --- | --- | --- | --- | --- |
| −3.5 | 32.384 | 1.76 | 0.508 | 0.10 | 4.236 | 26.28 | −48.91 | −208.71 | −408.36 | yes |
| −2.0 | 32.887 | 0.55 | 0.270 | 0.10 | 4.209 | 26.11 | −49.67 | −210.19 | −410.57 | yes |
| −1.0 | 33.223 | 0.14 | 0.129 | 0.09 | 4.192 | 26.01 | −50.17 | −211.18 | −412.05 | yes |
| 0.0 | 33.558 | 0.00 | 0.000 | 0.09 | 4.176 | 25.91 | −50.64 | −212.11 | −413.44 | yes |
| 1.0 | 33.894 | 0.12 | −0.116 | 0.08 | 4.161 | 25.82 | −51.11 | −213.02 | −414.79 | yes |
| 2.0 | 34.230 | 0.48 | −0.220 | 0.08 | 4.148 | 25.73 | −51.56 | −213.90 | −416.12 | yes |
| 3.5 | 34.733 | 1.39 | −0.353 | 0.07 | 4.129 | 25.61 | −52.18 | −215.12 | −417.93 | yes |
| 5.0 | 35.236 | 2.67 | −0.463 | 0.07 | 4.113 | 25.51 | −52.75 | −216.25 | −419.62 | yes |
| 7.0 | 35.907 | 4.86 | −0.572 | 0.05 | 4.095 | 25.40 | −53.43 | −217.59 | −421.62 | yes |
| 9.5 | 36.746 | 8.09 | −0.654 | 0.04 | 4.079 | 25.30 | −54.18 | −219.06 | −423.81 | yes |

The static energy is fitted by a third-order Birch–Murnaghan curve, which gives the calculated pressures within 0.02 GPa, and the phonons' free energy by a parabola, which misses it at 300 K by at most 0.017 meV per atom. Their sum F is least at the equilibrium volume. There B = V·∂²F/∂V², α = (∂s/∂V)/B with s the entropy, and Cp = Cv + T·V·B·α².

| T (K) | Volume (Å³/atom) | B (GPa) | α volume (10⁻⁶/K) | The same to first order | Cp (J/(K mol of atoms)) |
| --- | --- | --- | --- | --- | --- |
| 0 | 33.6741 | 12.1 | 0.0 | 0.0 | 0.000 |
| 50 | 33.7112 | 12.0 | 39.7 | 40.3 | 11.690 |
| 75 | 33.7482 | 11.9 | 47.3 | 47.8 | 15.590 |
| 100 | 33.7897 | 11.8 | 51.5 | 52.0 | 18.089 |
| 125 | 33.8344 | 11.7 | 54.1 | 54.5 | 19.784 |
| 150 | 33.8813 | 11.6 | 55.8 | 56.1 | 20.976 |
| 200 | 33.9773 | 11.4 | 57.8 | 57.9 | 22.481 |
| 250 | 34.0765 | 11.2 | 58.9 | 58.8 | 23.345 |
| 300 | 34.1780 | 11.0 | 59.6 | 59.4 | 23.884 |
| 350 | 34.2805 | 10.8 | 60.1 | 59.7 | 24.244 |
| 400 | 34.3841 | 10.6 | 60.4 | 60.0 | 24.500 |
| 450 | 34.4877 | 10.4 | 60.6 | 60.1 | 24.691 |
| 500 | 34.5924 | 10.3 | 60.7 | 60.3 | 24.838 |
| 600 | 34.8040 | 10.0 | 60.7 | 60.4 | 25.054 |
| 700 | 35.0156 | 9.7 | 60.5 | 60.5 | 25.206 |
| 800 | 35.2272 | 9.4 | 60.0 | 60.6 | 25.319 |
| 900 | 35.4377 | 9.2 | 59.3 | none | 25.405 |
| 1000 | 35.6471 | 9.0 | 58.4 | none | 25.471 |

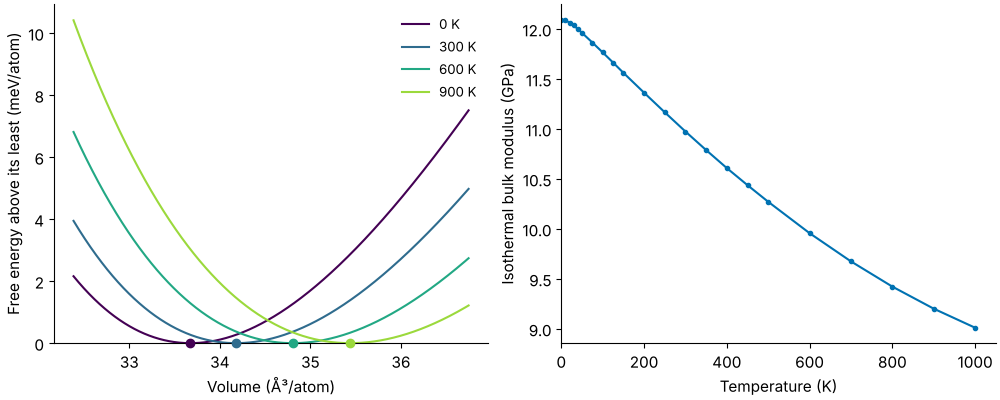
The fitted quasi-harmonic free energy of S1 against volume, each curve measured from its own lowest value, with a dot on each minimum that lies inside the range (left). The bulk modulus is the curvature at the minimum (right).

### Error bars

The first-order calculation was repeated with a supercell of 480 atoms, a mesh of 8×6×4 and strains of ±1.0%. Its lowest mode is 0.11 THz. At 300 K the two runs give the following.

| Run | α along a (10⁻⁶/K) | along b | along c | α volume | γ = αBV/Cv | Static B (GPa) | Cp (J/(K mol of atoms)) | Entropy (J/(K mol of atoms)) |
| --- | --- | --- | --- | --- | --- | --- | --- | --- |
| Main | 25.21 | 13.02 | 18.53 | 59.40 | 0.62 | 12.22 | 23.92 | 42.64 |
| Repeated | 24.48 | 13.07 | 19.14 | 59.29 | 0.62 | 12.23 | 23.91 | 42.64 |

The fit over volume was repeated without an outer volume.

| Fit | B (GPa) | α volume (10⁻⁶/K) |
| --- | --- | --- |
| All volumes | 10.97 | 59.61 |
| Without the smallest | 11.10 | 59.31 |
| Without the largest | 10.98 | 59.61 |

The potential was tested against r²SCAN+rVV10 (with parallel spins, and U = 2.00 eV on Cr, from the calculation of U) in a cell of 40 atoms of S1, at rest and with every atom moved at random by about 0.06 Å along each axis, one way and then the opposite way. The part of the forces that changes sign is harmonic, and the part that keeps its sign is anharmonic.

| Part | DFT's rms force (eV/Å) | The potential's over DFT's, by least squares | Rms miss |
| --- | --- | --- | --- |
| Harmonic | 0.5412 | 0.94 | 6% |
| Anharmonic | 0.2027 | 0.94 | 7% |

Scaling each set of constants to match DFT gives a further row. The expansion goes as the cubic constants over the square of the harmonic ones, γ as their plain ratio, B as the harmonic ones, and the entropy as −1.5R times their logarithm.

| Value | Source | Arithmetic | Change |
| --- | --- | --- | --- |
| Volume expansion, first order (10⁻⁶/K) | supercell, mesh and strain | 59.29 − 59.40 | −0.11 |
| Volume expansion, first order (10⁻⁶/K) | the two theories | 59.61 − 59.40 | 0.21 |
| Volume expansion, first order (10⁻⁶/K) | the overall force ratio to DFT | 59.40 × (0.94²/0.94 − 1) | −3.56 |
| Volume expansion, quasi-harmonic over volume (10⁻⁶/K) | the two theories | 59.40 − 59.61 | −0.21 |
| Volume expansion, quasi-harmonic over volume (10⁻⁶/K) | the fit's range | 59.31 − 59.61 | −0.30 |
| Volume expansion, quasi-harmonic over volume (10⁻⁶/K) | the overall force ratio to DFT | 59.61 × (0.94²/0.94 − 1) | −3.58 |
| Grüneisen parameter, αBV/Cv | supercell, mesh and strain | 0.62 − 0.62 | 0.00 |
| Grüneisen parameter, αBV/Cv | the two theories | 0.21 × 0.0104, which is BV/Cv in 10⁶ K | 0.00 |
| Grüneisen parameter, αBV/Cv | the overall force ratio to DFT | 0.62 × (0.94/0.94 − 1) | 0.00 |
| Cp (J/(K mol of atoms)) | supercell, mesh and strain | 23.91 − 23.92 | −0.01 |
| Cp (J/(K mol of atoms)) | the expansion's bar | 2 × 3.57/59.40 × 0.28, which is Cp − Cv | 0.03 |
| Vibrational entropy (J/(K mol of atoms)) | supercell, mesh and strain | 42.64 − 42.64 | 0.00 |
| Vibrational entropy (J/(K mol of atoms)) | the overall force ratio to DFT | 1.5R × ln 0.94 | −0.77 |
| Static bulk modulus (GPa) | supercell, mesh and strain | 12.23 − 12.22 | 0.01 |
| Static bulk modulus (GPa) | the overall force ratio to DFT | 12.22 × (1/0.94 − 1) | 0.78 |
| Bulk modulus, quasi-harmonic over volume (GPa) | the fit's range | 11.10 − 10.97 | 0.13 |
| Bulk modulus, quasi-harmonic over volume (GPa) | the overall force ratio to DFT | 10.97 × (1/0.94 − 1) | 0.70 |

A value's bar is the root of the sum of the squares of its changes, and at least one in the last place that is printed.

## The polymorph's values

| At 300 K | Value | Error bar | The bar covers |
| --- | --- | --- | --- |
| Volume expansion, first order (10⁻⁶/K) | 59.4 | ±3.6 | supercell, mesh and strain; the two theories; the overall force ratio to DFT |
| Volume expansion, quasi-harmonic over volume (10⁻⁶/K) | 59.6 | ±3.6 | the two theories; the fit's range; the overall force ratio to DFT |
| Grüneisen parameter, αBV/Cv | 0.62 | ±0.01 | supercell, mesh and strain; the two theories; the overall force ratio to DFT |
| Cp (J/(K mol of atoms)) | 23.92 | ±0.03 | supercell, mesh and strain; the expansion's bar |
| Vibrational entropy (J/(K mol of atoms)) | 42.64 | ±0.77 | supercell, mesh and strain; the overall force ratio to DFT |
| Static bulk modulus (GPa) | 12.2 | ±0.8 | supercell, mesh and strain; the overall force ratio to DFT |
| Bulk modulus, quasi-harmonic over volume (GPa) | 11.0 | ±0.7 | the fit's range; the overall force ratio to DFT |
| Cp (J/(g K)) | 0.229 | ±0.001 | supercell, mesh and strain; the expansion's bar |
| Debye temperature of the hot limit, from the mean square frequency (K) | 324 | not calculated | nothing |

The linear expansion of S1 at 300 K, to first order and in 10⁻⁶/K, is:

| Run | Along a | Along b | Along c | Least principal value | Middle | Greatest |
| --- | --- | --- | --- | --- | --- | --- |
| Main | 25.2 | 13.0 | 18.5 | 7.8 | 13.0 | 38.6 |
| Repeated with other settings | 24.5 | 13.1 | 19.1 | 8.1 | 13.1 | 38.1 |

As a test, six supercells were drawn from the harmonic phonons' own distribution of displacements, with zero-point motion. This is the rms force that the harmonic constants miss in them, as a share of the whole, at the first of 100, 300 and 600 K where it passes 40%. The test's supercell is smaller than the phonons', and has harmonic constants of its own. A large share need not shift an element's mean frequency much.

| T (K) | All atoms of S1 | F | Cr | I | Lu |
| --- | --- | --- | --- | --- | --- |
| 600 | 34% | 39% | 30% | 31% | 41% |

No bar covers anharmonicity beyond the quasi-harmonic level or the functional's error. The test against DFT enters only as overall ratios of the forces in a fixed cell, and strains nothing, so the potential's error can be far over these bars, most of all in the bulk modulus. The potential has no spins, so magnetic order, its heat capacity and its coupling to the lattice are left out. For Lu in S1 41% of the rms force isn't harmonic at 600 K, so that element's motion is rough from there. No separate long-range electric term is added to the phonons, so the splitting of longitudinal from transverse optical modes is missing at Γ and rough near it. Values above room temperature assume that the phase survives.
